# Growing a film: the amorphous limit and substrates: Os5Pd3, polymorph S1

Os5Pd3 is treated as an alloy, with no charges.

Five copies of S1, of 96 atoms each, were melted in the learned potential at 4000 K, which is superheated and no melting point, and held there for 8 ps. Each liquid was relaxed as it stood, and also cooled from 3000 to 800 K at 68.8 K/ps and then relaxed.

To melt it, the crystal was expanded and heated in steps. The slowest element's mean square displacement in each step, as the median of the five, and then in each held liquid over its second half:
```
1200 K  0.19 Å²
1600 K  0.16 Å²
2000 K  0.30 Å²
2500 K  0.84 Å²
3200 K  1.70 Å²
4000 K  7.13 Å²
in the liquids: 13.5 18.1 11.2 17.4 14.9 Å²
```

Energies in meV/atom at 0 K. Strongest Bragg peak (S1 has 1.00; above 0.5 not counted as a glass).
```
melt  quench   E - E(S1)  V/V(S1)  Bragg peak
   1  at once     +376.0     1.05        0.32
   2  at once     +423.0     1.05        0.27
   3  at once     +405.4     1.05        0.21
   4  at once     +400.6     1.05        0.23
   5  at once     +418.5     1.05        0.35
   1  cooled      +374.4     1.04        0.26
   2  cooled      +358.0     1.04        0.29
   3  cooled      +370.2     1.04        0.54  crystallised, left out
   4  cooled      +301.5     1.02        0.85  crystallised, left out
   5  cooled      +227.8     1.02        0.94  crystallised, left out
at once: 5 glasses, lowest +376.0, mean +404.7, standard deviation 18.5
cooled: 2 glasses, lowest +358.0, mean +366.2
```

The samples are small and were cooled in picoseconds, so a real amorphous film would lie lower, and the limit is an upper bound. The standard deviation is between melts, and leaves out the error of the potential. Only lattices were compared, with nothing calculated of the interface or of reactions at it. Matches in large cells often arise by chance.

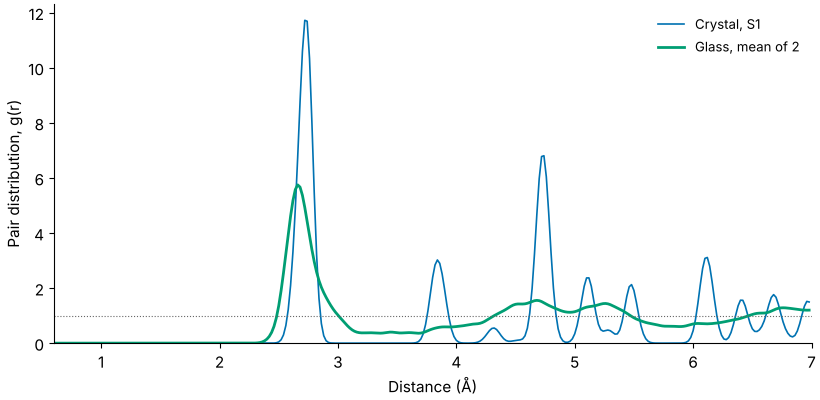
The pair distribution of all atoms in S1 and in the cooled glasses, broadened by 0.05 Å.

Each close polymorph's matches follow. Planes are indexed in the conventional cell on the first line, and a positive strain stretches the film.

```
S1: R3m, a b c 2.736 2.736 105.416, angles 90.0 90.0 120.0, from DFT
substrate  face        film plane  cells, film:substrate  area (Å²)  film's strains (%)
Pt         (1 1 1)     (0 0 1)                       1:1        6.7  +1.54 +1.54
Al2O3      (0 0 0 1)   (0 0 1)                       3:1       19.5  +0.23 +0.23
CdTe       (1 1 1)     (0 0 1)                       3:1       18.4  -2.66 -2.66
SrTiO3     (1 1 1)     (0 0 1)                       4:1       26.3  +0.72 +0.72
AlN        (0 0 0 1)   (0 0 1)                       4:3       25.0  -1.83 -1.83
LaAlO3     (0 0 0 1)   (0 0 1)                       4:1       24.8  -2.20 -2.20
substrates that match: 10 of 29, the first 6 shown
```

```
S2: R3m, a b c 2.735 2.735 105.542, angles 90.0 90.0 120.0, from DFT
substrate  face        film plane  cells, film:substrate  area (Å²)  film's strains (%)
Pt         (1 1 1)     (0 0 1)                       1:1        6.7  +1.59 +1.59
Al2O3      (0 0 0 1)   (0 0 1)                       3:1       19.5  +0.28 +0.28
CdTe       (1 1 1)     (0 0 1)                       3:1       18.4  -2.61 -2.61
SrTiO3     (1 1 1)     (0 0 1)                       4:1       26.3  +0.77 +0.77
AlN        (0 0 0 1)   (0 0 1)                       4:3       25.0  -1.78 -1.78
LaAlO3     (0 0 0 1)   (0 0 1)                       4:1       24.8  -2.16 -2.16
substrates that match: 10 of 29, the first 6 shown
```

```
S8: Cm, a b c 70.728 2.734 9.475, angles 90.0 96.4 90.0, from DFT
substrate  face        film plane  cells, film:substrate  area (Å²)  film's strains (%)
Pt         (1 1 1)     (1 0 0)                       1:4       26.7  +1.59 +1.56
SiC        (0 0 0 1)   (1 0 0)                       2:6       49.1  -2.64 -2.67
SrTiO3     (1 1 1)     (1 0 0)                       2:2       52.6  +0.77 +0.74
AlN        (0 0 0 1)   (1 0 0)                       2:6       50.0  -1.77 -1.80
LaAlO3     (0 0 0 1)   (1 0 0)                       2:2       49.6  -2.15 -2.18
ZnO        (0 0 0 1)   (1 0 0)                       2:6       54.2  +2.32 +2.29
substrates that match: 7 of 29, the first 6 shown
```

```
S4: P3m1, a b c 2.734 2.734 35.228, angles 90.0 90.0 120.0, from DFT
substrate  face        film plane  cells, film:substrate  area (Å²)  film's strains (%)
Pt         (1 1 1)     (0 0 1)                       1:1        6.7  +1.62 +1.62
Al2O3      (0 0 0 1)   (0 0 1)                       3:1       19.5  +0.31 +0.31
CdTe       (1 1 1)     (0 0 1)                       3:1       18.4  -2.58 -2.58
SrTiO3     (1 1 1)     (0 0 1)                       4:1       26.3  +0.81 +0.81
AlN        (0 0 0 1)   (0 0 1)                       4:3       25.0  -1.74 -1.74
LaAlO3     (0 0 0 1)   (0 0 1)                       4:1       24.8  -2.12 -2.12
substrates that match: 9 of 29, the first 6 shown
```

```
S5: R3m, a b c 2.733 2.733 105.675, angles 90.0 90.0 120.0, from DFT
substrate  face        film plane  cells, film:substrate  area (Å²)  film's strains (%)
Pt         (1 1 1)     (0 0 1)                       1:1        6.7  +1.64 +1.64
Al2O3      (0 0 0 1)   (0 0 1)                       3:1       19.5  +0.33 +0.33
CdTe       (1 1 1)     (0 0 1)                       3:1       18.4  -2.56 -2.56
SrTiO3     (1 1 1)     (0 0 1)                       4:1       26.3  +0.82 +0.82
AlN        (0 0 0 1)   (0 0 1)                       4:3       25.0  -1.73 -1.73
LaAlO3     (0 0 0 1)   (0 0 1)                       4:1       24.8  -2.11 -2.11
substrates that match: 9 of 29, the first 6 shown
```

```
S6: R3m, a b c 2.732 2.732 105.902, angles 90.0 90.0 120.0, from DFT
substrate  face        film plane  cells, film:substrate  area (Å²)  film's strains (%)
Pt         (1 1 1)     (0 0 1)                       1:1        6.7  +1.70 +1.70
Al2O3      (0 0 0 1)   (0 0 1)                       3:1       19.5  +0.38 +0.38
CdTe       (1 1 1)     (0 0 1)                       3:1       18.4  -2.51 -2.51
SrTiO3     (1 1 1)     (0 0 1)                       4:1       26.3  +0.88 +0.88
AlN        (0 0 0 1)   (0 0 1)                       4:3       25.0  -1.67 -1.67
LaAlO3     (0 0 0 1)   (0 0 1)                       4:1       24.8  -2.05 -2.05
substrates that match: 9 of 29, the first 6 shown
```

```
S7: R-3m, a b c 2.731 2.731 105.918, angles 90.0 90.0 120.0, from DFT
substrate  face        film plane  cells, film:substrate  area (Å²)  film's strains (%)
Pt         (1 1 1)     (0 0 1)                       1:1        6.7  +1.70 +1.70
Al2O3      (0 0 0 1)   (0 0 1)                       3:1       19.5  +0.39 +0.39
CdTe       (1 1 1)     (0 0 1)                       3:1       18.4  -2.50 -2.50
SrTiO3     (1 1 1)     (0 0 1)                       4:1       26.3  +0.89 +0.89
AlN        (0 0 0 1)   (0 0 1)                       4:3       25.0  -1.66 -1.66
LaAlO3     (0 0 0 1)   (0 0 1)                       4:1       24.8  -2.04 -2.04
substrates that match: 9 of 29, the first 6 shown
```

```
S3: R-3m, a b c 2.736 2.736 105.447, angles 90.0 90.0 120.0, from DFT
substrate  face        film plane  cells, film:substrate  area (Å²)  film's strains (%)
Pt         (1 1 1)     (0 0 1)                       1:1        6.7  +1.54 +1.54
Al2O3      (0 0 0 1)   (0 0 1)                       3:1       19.5  +0.23 +0.23
CdTe       (1 1 1)     (0 0 1)                       3:1       18.4  -2.65 -2.65
SrTiO3     (1 1 1)     (0 0 1)                       4:1       26.3  +0.73 +0.73
AlN        (0 0 0 1)   (0 0 1)                       4:3       25.0  -1.82 -1.82
LaAlO3     (0 0 0 1)   (0 0 1)                       4:1       24.8  -2.20 -2.20
substrates that match: 10 of 29, the first 6 shown
```

Those substrates' conventional cells, in Å, as relaxed in r²SCAN+rVV10:
```
Pt       Fm-3m     3.929 3.929 3.929
Al2O3    R-3c      4.750 4.750 12.962
CdTe     F-43m     6.523 6.523 6.523
SrTiO3   Pm-3m     3.897 3.897 3.897
AlN      P6_3mc    3.101 3.101 4.969
LaAlO3   R-3c      5.351 5.351 13.075
SiC      P6_3mc    3.074 3.074 10.063
ZnO      P6_3mc    3.231 3.231 5.201
```
